# Local structure and the atoms' vibrations: Mg5V4SeS12, polymorph S721

The nominal charges in Mg5V4SeS12 are Mg +2, V +4, Se -2 and S -2.

The phonons here are calculated in the learned interatomic potential that was used for the structure search.

Total scattering and X-ray absorption fine structure see distances between atoms, blurred by vibration. Neighbours tend to move together, so the blur is less than their separate motions would give. For two atoms joined by the unit vector d, the mean square relative displacement is σ² = d·U₁·d + d·U₂·d − 2⟨(d·u₁)(d·u₂)⟩, where U is an atom's own mean square displacement and the last term is summed over all the phonons with their phases.

## Polymorph S721

The phonons are the learned potential's, from a supercell of 2200 atoms and a mesh of 10×10×8 wave vectors. Distances are those of its static structure, with no thermal expansion.

### Near contacts

Each row is a set of contacts that symmetry makes equal, in the first shell of its two elements. Two elements are listed if their shortest distance is within 1.25 times the larger of their nearest-neighbour distances. A shell ends at the widest gap in their distances that begins within 1.35 times the shortest. σ² is in Å². The last column is the share of the two atoms' separate motion at 300 K that their moving together removes.

| Pair | Length (Å) | In the primitive cell | σ² at 20 K | σ² at 100 K | σ² at 200 K | σ² at 300 K | σ² at 450 K | σ² at 600 K | Correlation |
| --- | --- | --- | --- | --- | --- | --- | --- | --- | --- |
| Mg–S | 2.419 | 1 | 0.0035 | 0.0036 | 0.0044 | 0.0055 | 0.0075 | 0.0096 | 70% |
| Mg–S | 2.452 | 1 | 0.0035 | 0.0037 | 0.0045 | 0.0058 | 0.0079 | 0.0101 | 65% |
| Mg–S | 2.472 | 1 | 0.0040 | 0.0042 | 0.0052 | 0.0068 | 0.0094 | 0.0121 | 62% |
| Mg–S | 2.475 | 1 | 0.0039 | 0.0041 | 0.0051 | 0.0065 | 0.0091 | 0.0117 | 63% |
| Mg–S | 2.479 | 1 | 0.0044 | 0.0047 | 0.0062 | 0.0082 | 0.0115 | 0.0150 | 68% |
| Mg–S | 2.481 | 1 | 0.0040 | 0.0042 | 0.0052 | 0.0067 | 0.0093 | 0.0120 | 60% |
| Mg–S | 2.484 | 1 | 0.0041 | 0.0043 | 0.0055 | 0.0072 | 0.0100 | 0.0129 | 61% |
| Mg–S | 2.487 | 1 | 0.0043 | 0.0046 | 0.0060 | 0.0079 | 0.0111 | 0.0144 | 61% |
| Mg–S | 2.490 | 1 | 0.0042 | 0.0044 | 0.0057 | 0.0074 | 0.0103 | 0.0134 | 60% |
| Mg–S | 2.490 | 1 | 0.0042 | 0.0045 | 0.0057 | 0.0075 | 0.0105 | 0.0137 | 63% |
| Mg–S | 2.491 | 1 | 0.0041 | 0.0043 | 0.0054 | 0.0071 | 0.0098 | 0.0127 | 59% |
| Mg–S | 2.496 | 1 | 0.0041 | 0.0043 | 0.0055 | 0.0072 | 0.0101 | 0.0131 | 60% |
| Mg–S | 2.503 | 1 | 0.0045 | 0.0049 | 0.0064 | 0.0085 | 0.0120 | 0.0157 | 59% |
| Mg–S | 2.503 | 1 | 0.0043 | 0.0046 | 0.0060 | 0.0079 | 0.0110 | 0.0143 | 58% |
| Mg–S | 2.574 | 1 | 0.0047 | 0.0052 | 0.0072 | 0.0096 | 0.0137 | 0.0179 | 54% |
| Mg–S | 2.620 | 1 | 0.0054 | 0.0060 | 0.0085 | 0.0116 | 0.0167 | 0.0219 | 49% |
| Mg–S | 2.621 | 1 | 0.0052 | 0.0059 | 0.0083 | 0.0113 | 0.0162 | 0.0212 | 37% |
| Mg–S | 2.623 | 1 | 0.0052 | 0.0059 | 0.0083 | 0.0113 | 0.0162 | 0.0212 | 38% |
| Mg–S | 2.625 | 1 | 0.0055 | 0.0061 | 0.0087 | 0.0119 | 0.0170 | 0.0223 | 49% |
| Mg–S | 2.625 | 1 | 0.0052 | 0.0059 | 0.0083 | 0.0113 | 0.0162 | 0.0212 | 36% |
| Mg–S | 2.662 | 1 | 0.0052 | 0.0062 | 0.0090 | 0.0124 | 0.0179 | 0.0235 | 32% |
| Mg–S | 2.679 | 1 | 0.0055 | 0.0066 | 0.0097 | 0.0134 | 0.0193 | 0.0254 | 31% |
| Mg–S | 2.682 | 1 | 0.0060 | 0.0074 | 0.0111 | 0.0155 | 0.0225 | 0.0296 | 27% |
| Mg–S | 2.692 | 1 | 0.0059 | 0.0072 | 0.0109 | 0.0152 | 0.0220 | 0.0290 | 26% |
| Mg–S | 2.697 | 1 | 0.0062 | 0.0076 | 0.0116 | 0.0162 | 0.0235 | 0.0310 | 24% |
| Mg–S | 2.746 | 1 | 0.0061 | 0.0075 | 0.0114 | 0.0159 | 0.0231 | 0.0304 | 23% |
| Mg–S | 2.763 | 1 | 0.0063 | 0.0078 | 0.0120 | 0.0168 | 0.0245 | 0.0322 | 21% |
| Mg–S | 2.783 | 1 | 0.0059 | 0.0078 | 0.0121 | 0.0171 | 0.0249 | 0.0328 | 21% |
| Mg–S | 2.785 | 1 | 0.0060 | 0.0079 | 0.0123 | 0.0173 | 0.0252 | 0.0332 | 21% |
| Mg–S | 2.875 | 1 | 0.0076 | 0.0110 | 0.0182 | 0.0261 | 0.0384 | 0.0509 | 1% |
| V–S | 2.359 | 1 | 0.0028 | 0.0029 | 0.0036 | 0.0047 | 0.0065 | 0.0084 | 73% |
| V–S | 2.366 | 1 | 0.0028 | 0.0030 | 0.0037 | 0.0048 | 0.0066 | 0.0086 | 72% |
| V–S | 2.396 | 1 | 0.0028 | 0.0030 | 0.0039 | 0.0051 | 0.0071 | 0.0092 | 68% |
| V–S | 2.402 | 1 | 0.0029 | 0.0031 | 0.0040 | 0.0052 | 0.0073 | 0.0095 | 68% |
| V–S | 2.402 | 1 | 0.0031 | 0.0032 | 0.0042 | 0.0055 | 0.0077 | 0.0101 | 68% |
| V–S | 2.409 | 1 | 0.0031 | 0.0033 | 0.0043 | 0.0057 | 0.0079 | 0.0103 | 66% |
| V–S | 2.418 | 1 | 0.0031 | 0.0033 | 0.0043 | 0.0057 | 0.0079 | 0.0103 | 67% |
| V–S | 2.424 | 1 | 0.0031 | 0.0033 | 0.0043 | 0.0057 | 0.0080 | 0.0104 | 68% |
| V–S | 2.426 | 1 | 0.0032 | 0.0034 | 0.0044 | 0.0059 | 0.0083 | 0.0107 | 67% |
| V–S | 2.428 | 1 | 0.0031 | 0.0034 | 0.0044 | 0.0059 | 0.0083 | 0.0108 | 62% |
| V–S | 2.435 | 1 | 0.0032 | 0.0034 | 0.0044 | 0.0058 | 0.0082 | 0.0107 | 67% |
| V–S | 2.437 | 1 | 0.0032 | 0.0034 | 0.0044 | 0.0058 | 0.0082 | 0.0107 | 66% |
| V–S | 2.468 | 1 | 0.0034 | 0.0036 | 0.0049 | 0.0066 | 0.0093 | 0.0121 | 62% |
| V–S | 2.471 | 1 | 0.0033 | 0.0036 | 0.0048 | 0.0064 | 0.0091 | 0.0119 | 62% |
| V–S | 2.475 | 1 | 0.0030 | 0.0032 | 0.0041 | 0.0054 | 0.0076 | 0.0099 | 69% |
| V–S | 2.481 | 1 | 0.0031 | 0.0033 | 0.0042 | 0.0056 | 0.0078 | 0.0102 | 66% |
| V–S | 2.484 | 1 | 0.0030 | 0.0032 | 0.0042 | 0.0055 | 0.0078 | 0.0101 | 68% |
| V–S | 2.485 | 1 | 0.0036 | 0.0040 | 0.0056 | 0.0076 | 0.0109 | 0.0142 | 54% |
| V–S | 2.490 | 1 | 0.0036 | 0.0040 | 0.0057 | 0.0077 | 0.0110 | 0.0144 | 54% |
| V–S | 2.496 | 1 | 0.0033 | 0.0036 | 0.0047 | 0.0063 | 0.0089 | 0.0117 | 61% |
| V–S | 2.502 | 1 | 0.0032 | 0.0034 | 0.0045 | 0.0059 | 0.0083 | 0.0108 | 66% |
| V–S | 2.544 | 1 | 0.0035 | 0.0038 | 0.0052 | 0.0071 | 0.0100 | 0.0131 | 53% |
| V–S | 2.576 | 1 | 0.0037 | 0.0042 | 0.0059 | 0.0080 | 0.0115 | 0.0150 | 51% |
| V–S | 2.584 | 1 | 0.0038 | 0.0043 | 0.0061 | 0.0084 | 0.0120 | 0.0157 | 50% |
| Se–S | 2.251 | 1 | 0.0022 | 0.0022 | 0.0026 | 0.0033 | 0.0045 | 0.0058 | 85% |
| Se–S | 2.252 | 1 | 0.0022 | 0.0022 | 0.0026 | 0.0033 | 0.0045 | 0.0058 | 85% |
| Se–S | 2.760 | 1 | 0.0035 | 0.0042 | 0.0063 | 0.0087 | 0.0126 | 0.0166 | 45% |

Where a shell is narrow, a measurement sees its thermal σ² and the static variance of its lengths added together. By kind, and split at any gap of over 0.2 Å, these are:

| Pair | Contacts in the primitive cell | Mean length (Å) | Static variance (Å²) | Thermal σ² at 20 K (Å²) | At 300 K | Range of lengths (Å) | Range of σ² at 300 K |
| --- | --- | --- | --- | --- | --- | --- | --- |
| Mg–S | 30 | 2.592 | 0.0145 | 0.0050 | 0.0111 | 2.419 to 2.875 | 0.0055 to 0.0261 |
| V–S | 24 | 2.457 | 0.0034 | 0.0032 | 0.0061 | 2.359 to 2.584 | 0.0047 to 0.0084 |
| Se–S from 2.25 Å | 2 | 2.252 | 0.0000 | 0.0022 | 0.0033 | 2.251 to 2.252 | 0.0033 to 0.0033 |
| Se–S from 2.76 Å | 1 | 2.760 | 0.0000 | 0.0035 | 0.0087 | 2.760 to 2.760 | 0.0087 to 0.0087 |

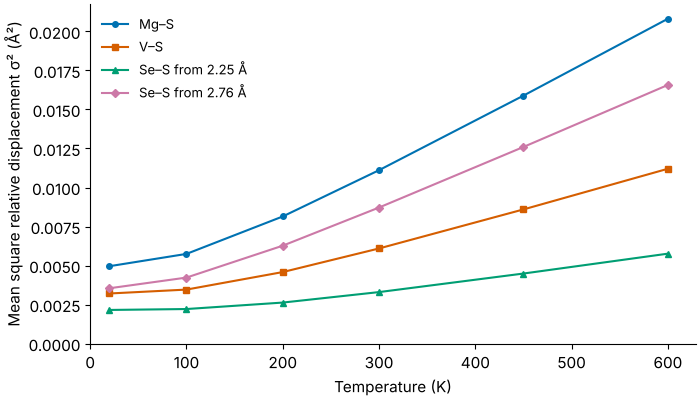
The mean σ² of each kind of near contact in S721. A stiff bond has a small value that rises slowly.

### Pair distribution

Every pair within 13.5 Å adds a Gaussian of variance σ² at its distance. With ρᵢⱼ(r) the pairs of two elements per Å and per atom, each counted from both of its atoms, ρ the atoms per Å³ and w an element's weight, G(r) = Σ wᵢ·wⱼ·ρᵢⱼ(r)/(⟨w⟩²·r) − 4πr·ρ. Here ρ = 1/18.743. For X-rays w is taken as the atomic number, and for neutrons it is the natural element's scattering length in pymatgen's table. That length is negative for V, whose pairs with the other elements give negative peaks. At 300 K, in 1/Å²:

| r (Å) | X-rays | neutrons |
| --- | --- | --- |
| 1.20 | −0.80 | −0.80 |
| 1.30 | −0.87 | −0.87 |
| 1.40 | −0.94 | −0.94 |
| 1.50 | −1.01 | −1.01 |
| 1.60 | −1.07 | −1.07 |
| 1.70 | −1.14 | −1.14 |
| 1.80 | −1.21 | −1.21 |
| 1.90 | −1.27 | −1.27 |
| 2.00 | −1.34 | −1.34 |
| 2.10 | −1.37 | −1.36 |
| 2.20 | −0.67 | −0.53 |
| 2.30 | 0.70 | −0.24 |
| 2.40 | 3.80 | 0.93 |
| 2.50 | 4.10 | 2.81 |
| 2.60 | 1.17 | 1.96 |
| 2.70 | −0.29 | 1.07 |
| 2.80 | −0.88 | 0.10 |
| 2.90 | −1.36 | −0.92 |
| 3.00 | −1.73 | −1.59 |
| 3.10 | −1.78 | −1.79 |
| 3.20 | −1.33 | −1.50 |
| 3.30 | −0.21 | −0.42 |
| 3.40 | 1.59 | 1.64 |
| 3.50 | 2.78 | 3.06 |
| 3.60 | 2.42 | 2.27 |
| 3.70 | 1.39 | 0.63 |
| 3.80 | 0.52 | −0.17 |
| 3.90 | 0.26 | −0.46 |
| 4.00 | 0.21 | −0.85 |
| 4.10 | −0.25 | −1.22 |
| 4.20 | −0.59 | −1.30 |
| 4.30 | −0.64 | −1.02 |
| 4.40 | −0.84 | −0.55 |
| 4.50 | −1.11 | −0.34 |
| 4.60 | −1.12 | −0.35 |
| 4.70 | −1.05 | −0.30 |
| 4.80 | −1.05 | −0.03 |
| 4.90 | −0.93 | 0.33 |
| 5.00 | −0.92 | 0.11 |
| 5.10 | −0.98 | −0.58 |
| 5.20 | −0.96 | −1.08 |
| 5.30 | −0.58 | −1.03 |
| 5.40 | 0.03 | −0.45 |
| 5.50 | 0.45 | 0.67 |
| 5.60 | 0.69 | 1.79 |
| 5.70 | 1.21 | 2.21 |
| 5.80 | 1.95 | 1.96 |
| 5.90 | 2.29 | 1.42 |
| 6.00 | 2.05 | 0.97 |
| 6.10 | 1.51 | 0.62 |
| 6.20 | 0.95 | 0.39 |
| 6.30 | 0.69 | 0.16 |
| 6.40 | 0.50 | −0.46 |
| 6.50 | −0.17 | −1.22 |
| 6.60 | −1.22 | −1.49 |
| 6.70 | −1.87 | −1.26 |
| 6.80 | −1.95 | −1.14 |
| 6.90 | −1.76 | −1.28 |
| 7.00 | −1.76 | −1.62 |
| 7.10 | −2.02 | −1.94 |
| 7.20 | −1.41 | −1.23 |
| 7.30 | 0.29 | 0.65 |
| 7.40 | 1.37 | 2.06 |
| 7.50 | 1.09 | 2.11 |
| 7.60 | 0.56 | 1.39 |
| 7.70 | 0.31 | 0.50 |
| 7.80 | 0.21 | −0.07 |
| 7.90 | 0.36 | −0.16 |
| 8.00 | 0.78 | 0.11 |

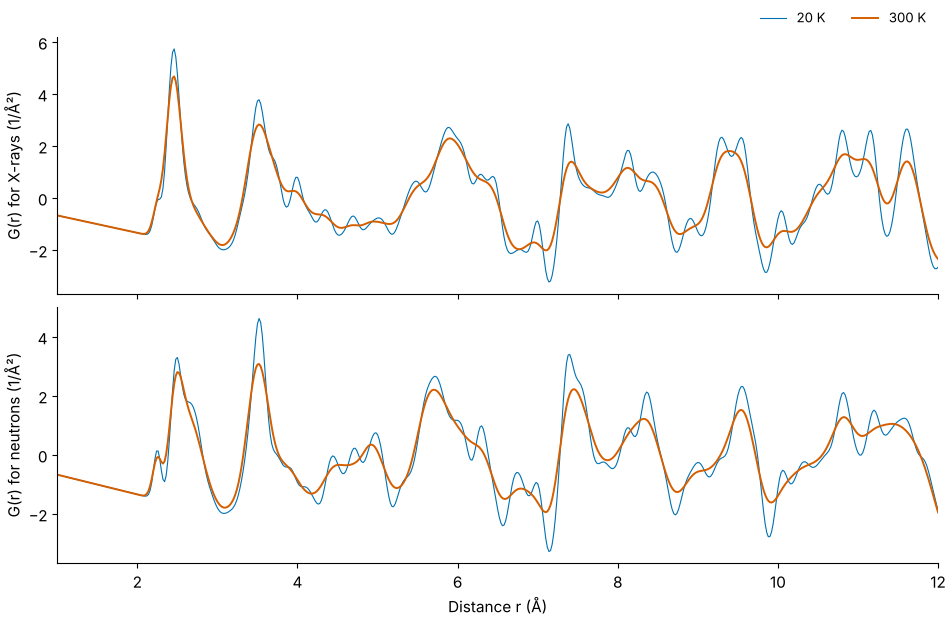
The reduced pair distribution function of S721 at 20 and 300 K, weighted for X-rays and for neutrons. The peaks' widths come from harmonic vibration alone, with no instrument's blur.

### Kinetic energies and isotopes

An atom's kinetic energy K is half of its share of every mode's energy, and its mean force constant is its mass times its mean square angular frequency. K exceeds the classical 3kT/2 by an amount that, when hot, goes as the force constant over the mass, so among one element's sites the stiffest draws the heavy isotopes most. Modes too soft to count elsewhere are given their classical energy here. For a nominal isotope one unit heavier than the element's mean mass m, whether or not it has one, ln β = (K/kT − 3/2)/(m + 1), to first order in the mass. For the first site below at 300 K that is (43.594/25.852 − 1.5)/(24.30 + 1) = 7.36×10⁻³. Between two phases at equilibrium the difference of their 1000 ln β is the vibrational part of the fractionation, per thousand. In the heaviest elements the nucleus's size matters more.

| Element | Atoms | Nearest neighbour (Å) | K at 20 K (meV) | K at 300 K | K at 600 K | Force constant (N/m) | 1000 ln β at 300 K | At 600 K |
| --- | --- | --- | --- | --- | --- | --- | --- | --- |
| Mg | 1 | 2.419 | 22.210 | 43.594 | 80.035 | 97 | 7.36 | 1.89 |
| Mg | 1 | 2.490 | 20.803 | 42.845 | 79.634 | 81 | 6.22 | 1.59 |
| Mg | 1 | 2.472 | 20.508 | 42.833 | 79.631 | 81 | 6.20 | 1.59 |
| Mg | 1 | 2.475 | 18.692 | 42.065 | 79.230 | 65 | 5.02 | 1.28 |
| Mg | 1 | 2.484 | 20.954 | 42.884 | 79.654 | 81 | 6.28 | 1.60 |
| S | 1 | 2.544 | 21.586 | 42.928 | 79.671 | 108 | 4.86 | 1.24 |
| S | 1 | 2.252 | 23.126 | 43.811 | 80.140 | 133 | 5.89 | 1.51 |
| S | 1 | 2.419 | 23.717 | 44.054 | 80.268 | 139 | 6.17 | 1.59 |
| S | 1 | 2.472 | 23.644 | 44.032 | 80.256 | 139 | 6.15 | 1.58 |
| S | 1 | 2.251 | 23.027 | 43.769 | 80.118 | 131 | 5.84 | 1.50 |
| S | 1 | 2.409 | 22.402 | 43.325 | 79.879 | 119 | 5.32 | 1.36 |
| S | 1 | 2.424 | 23.370 | 43.894 | 80.183 | 135 | 5.99 | 1.54 |
| S | 1 | 2.396 | 23.768 | 43.922 | 80.193 | 135 | 6.02 | 1.54 |
| S | 1 | 2.402 | 23.442 | 43.860 | 80.161 | 134 | 5.95 | 1.52 |
| S | 1 | 2.428 | 22.537 | 43.352 | 79.893 | 120 | 5.35 | 1.37 |
| S | 1 | 2.481 | 23.592 | 43.966 | 80.220 | 137 | 6.07 | 1.56 |
| S | 1 | 2.359 | 23.886 | 44.049 | 80.262 | 139 | 6.17 | 1.58 |
| V | 1 | 2.402 | 18.184 | 42.114 | 79.260 | 139 | 2.48 | 0.63 |
| V | 1 | 2.366 | 19.342 | 42.554 | 79.489 | 157 | 2.81 | 0.72 |
| V | 1 | 2.418 | 18.957 | 42.381 | 79.398 | 150 | 2.68 | 0.69 |
| V | 1 | 2.359 | 19.389 | 42.574 | 79.500 | 158 | 2.83 | 0.72 |
| Se | 1 | 2.251 | 13.557 | 40.972 | 78.679 | 142 | 1.06 | 0.27 |

## Limits

The motion is harmonic, so the peaks are symmetric. These values have no error bar of their own. The potential has no spins, so magnetic order, its heat capacity and its coupling to the lattice are left out. No separate long-range electric term is added to the phonons, so the splitting of longitudinal from transverse optical modes is missing at Γ and rough near it.
